# Thermoelectric transport: YbUCr2Se6, polymorph F2

The bands are VASP's, in r²SCAN, with a Hubbard U where the polymorph has one.

The nominal charges in YbUCr2Se6 are Yb +3, U +3, Cr +3 and Se -2.

## Thermoelectric transport in YbUCr2Se6 (F2)

The values are means over the orderings F2-4 (7%) and F2-1 (86%), by the shares that they stand for at 300 K. The other 7% of the polymorph is left out, and may differ. Each is treated as a perfect crystal, so the scattering by disorder among them is left out. The bands, and any rates of scattering, are those of the calculation of the carriers.

## Ordering F2-4

### From the bands alone

The Seebeck coefficient S is the mean entropy that a carrier takes with it, over its charge. It depends on how the time between collisions changes with energy, and not on its size, so with few carriers, all of one kind, the bands nearly settle it. Rigid bands are filled to each doping. Two simple models show how much it hangs on the scattering: one time for all carriers, and a rate in proportion to the density of states, as sound waves give. σ/τ is the conductivity for each second of that one time. A mean S is tr(σS)/tr σ, in which each direction counts by its conductivity, so off-diagonal terms can put it outside the three entries shown. The second model's rate can turn the sign of S, which is that model's doing and no prediction. Where heat excites about as many carriers as the doping gives, electrons and holes cancel in S, which then hangs on the gap and on the ratio of their times.

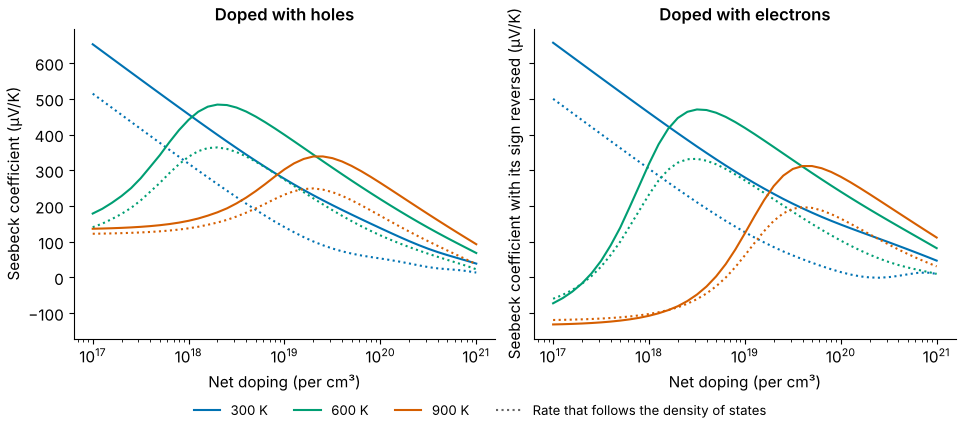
The Seebeck coefficient of ordering F2-4 of YbUCr2Se6 (F2) from its bands alone, for grains side by side. Solid lines give every carrier the same time between collisions, and dotted ones a rate of scattering in proportion to the density of states.

With holes, BoltzTraP2's sums give the following, with S in μV/K:

| T (K) | Net doping per cm³ | Fermi level into the band (eV) | S xx | S yy | S zz | Mean S | Mean S in the second model | σ/τ (S/(m s)) |
| --- | --- | --- | --- | --- | --- | --- | --- | --- |
| 300 | 10¹⁷ | −0.117 | +660 | +627 | +700 | +653 | +514 | 4.11×10¹⁵ |
| 300 | 3×10¹⁷ | −0.089 | +566 | +533 | +606 | +559 | +420 | 1.23×10¹⁶ |
| 300 | 10¹⁸ | −0.057 | +464 | +431 | +503 | +457 | +319 | 4.08×10¹⁶ |
| 300 | 3×10¹⁸ | −0.028 | +374 | +341 | +411 | +367 | +229 | 1.21×10¹⁷ |
| 300 | 10¹⁹ | +0.007 | +283 | +253 | +314 | +276 | +141 | 3.89×10¹⁷ |
| 300 | 3×10¹⁹ | +0.043 | +211 | +188 | +230 | +206 | +83 | 1.10×10¹⁸ |
| 300 | 10²⁰ | +0.093 | +142 | +132 | +144 | +138 | +53 | 3.38×10¹⁸ |
| 300 | 3×10²⁰ | +0.157 | +88 | +80 | +79 | +83 | +30 | 8.84×10¹⁸ |
| 300 | 10²¹ | +0.270 | +42 | +23 | +52 | +39 | +14 | 2.20×10¹⁹ |
| 600 | 10¹⁷ | −0.234 | +264 | +137 | +112 | +179 | +141 | 2.70×10¹⁶ |
| 600 | 3×10¹⁷ | −0.224 | +344 | +232 | +214 | +271 | +210 | 2.90×10¹⁶ |
| 600 | 10¹⁸ | −0.194 | +478 | +414 | +422 | +441 | +338 | 4.21×10¹⁶ |
| 600 | 3×10¹⁸ | −0.145 | +490 | +458 | +487 | +478 | +353 | 9.72×10¹⁶ |
| 600 | 10¹⁹ | −0.083 | +407 | +382 | +414 | +399 | +274 | 3.09×10¹⁷ |
| 600 | 3×10¹⁹ | −0.023 | +318 | +296 | +325 | +311 | +192 | 9.05×10¹⁷ |
| 600 | 10²⁰ | +0.049 | +226 | +206 | +228 | +219 | +118 | 2.87×10¹⁸ |
| 600 | 3×10²⁰ | +0.130 | +149 | +129 | +151 | +143 | +68 | 7.73×10¹⁸ |
| 600 | 10²¹ | +0.256 | +73 | +49 | +83 | +68 | +23 | 1.98×10¹⁹ |
| 900 | 10¹⁷ | −0.229 | +231 | +65 | +102 | +136 | +122 | 2.72×10¹⁷ |
| 900 | 3×10¹⁷ | −0.228 | +235 | +70 | +107 | +141 | +126 | 2.73×10¹⁷ |
| 900 | 10¹⁸ | −0.224 | +249 | +89 | +126 | +159 | +138 | 2.78×10¹⁷ |
| 900 | 3×10¹⁸ | −0.213 | +284 | +139 | +176 | +204 | +168 | 2.94×10¹⁷ |
| 900 | 10¹⁹ | −0.178 | +350 | +256 | +292 | +303 | +232 | 3.84×10¹⁷ |
| 900 | 3×10¹⁹ | −0.112 | +351 | +311 | +343 | +336 | +241 | 7.83×10¹⁷ |
| 900 | 10²⁰ | −0.016 | +272 | +247 | +276 | +265 | +173 | 2.34×10¹⁸ |
| 900 | 3×10²⁰ | +0.086 | +187 | +164 | +193 | +181 | +104 | 6.41×10¹⁸ |
| 900 | 10²¹ | +0.227 | +98 | +73 | +106 | +93 | +37 | 1.66×10¹⁹ |

With four different tenths of the k-points left out of the fit, the mean S at 300 K and 10¹⁹ holes per cm³ is +275.7, +275.9, +274.6 and +276.0.

With electrons, BoltzTraP2's sums give the following, with S in μV/K:

| T (K) | Net doping per cm³ | Fermi level into the band (eV) | S xx | S yy | S zz | Mean S | Mean S in the second model | σ/τ (S/(m s)) |
| --- | --- | --- | --- | --- | --- | --- | --- | --- |
| 300 | 10¹⁷ | −0.119 | −610 | −714 | −675 | −657 | −500 | 4.01×10¹⁵ |
| 300 | 3×10¹⁷ | −0.091 | −516 | −620 | −581 | −563 | −406 | 1.20×10¹⁶ |
| 300 | 10¹⁸ | −0.059 | −414 | −517 | −478 | −461 | −304 | 3.97×10¹⁶ |
| 300 | 3×10¹⁸ | −0.030 | −324 | −424 | −387 | −371 | −215 | 1.17×10¹⁷ |
| 300 | 10¹⁹ | +0.003 | −236 | −327 | −293 | −280 | −127 | 3.66×10¹⁷ |
| 300 | 3×10¹⁹ | +0.037 | −170 | −245 | −219 | −210 | −64 | 9.82×10¹⁷ |
| 300 | 10²⁰ | +0.080 | −117 | −169 | −153 | −148 | −15 | 2.65×10¹⁸ |
| 300 | 3×10²⁰ | +0.128 | −84 | −111 | −102 | −101 | 0 | 6.03×10¹⁸ |
| 300 | 10²¹ | +0.206 | −52 | −46 | −46 | −47 | −10 | 1.35×10¹⁹ |
| 600 | 10¹⁷ | −0.255 | +168 | +28 | −1 | +72 | +60 | 2.59×10¹⁶ |
| 600 | 3×10¹⁷ | −0.245 | +62 | −82 | −112 | −38 | −24 | 2.58×10¹⁶ |
| 600 | 10¹⁸ | −0.215 | −234 | −356 | −369 | −318 | −232 | 3.14×10¹⁶ |
| 600 | 3×10¹⁸ | −0.167 | −425 | −496 | −485 | −470 | −333 | 6.51×10¹⁶ |
| 600 | 10¹⁹ | −0.106 | −386 | −441 | −425 | −419 | −272 | 2.02×10¹⁷ |
| 600 | 3×10¹⁹ | −0.047 | −303 | −353 | −337 | −333 | −188 | 5.85×10¹⁷ |
| 600 | 10²⁰ | +0.020 | −216 | −255 | −243 | −240 | −103 | 1.80×10¹⁸ |
| 600 | 3×10²⁰ | +0.089 | −147 | −172 | −163 | −163 | −45 | 4.62×10¹⁸ |
| 600 | 10²¹ | +0.186 | −76 | −86 | −81 | −82 | −10 | 1.11×10¹⁹ |
| 900 | 10¹⁷ | −0.269 | +227 | +59 | +97 | +131 | +119 | 2.71×10¹⁷ |
| 900 | 3×10¹⁷ | −0.268 | +223 | +54 | +91 | +126 | +115 | 2.70×10¹⁷ |
| 900 | 10¹⁸ | −0.264 | +207 | +34 | +71 | +107 | +102 | 2.67×10¹⁷ |
| 900 | 3×10¹⁸ | −0.254 | +160 | −22 | +13 | +52 | +64 | 2.61×10¹⁷ |
| 900 | 10¹⁹ | −0.219 | −15 | −189 | −160 | −124 | −62 | 2.75×10¹⁷ |
| 900 | 3×10¹⁹ | −0.154 | −244 | −330 | −313 | −300 | −190 | 4.56×10¹⁷ |
| 900 | 10²⁰ | −0.061 | −260 | −295 | −284 | −282 | −165 | 1.28×10¹⁸ |
| 900 | 3×10²⁰ | +0.033 | −189 | −211 | −202 | −203 | −95 | 3.46×10¹⁸ |
| 900 | 10²¹ | +0.154 | −104 | −118 | −109 | −112 | −31 | 8.90×10¹⁸ |

With four different tenths of the k-points left out of the fit, the mean S at 300 K and 10¹⁹ electrons per cm³ is −279.3, −279.7, −280.5 and −278.3.

## Ordering F2-1

### From the bands alone

The Seebeck coefficient S is the mean entropy that a carrier takes with it, over its charge. It depends on how the time between collisions changes with energy, and not on its size, so with few carriers, all of one kind, the bands nearly settle it. Rigid bands are filled to each doping. Two simple models show how much it hangs on the scattering: one time for all carriers, and a rate in proportion to the density of states, as sound waves give. σ/τ is the conductivity for each second of that one time. A mean S is tr(σS)/tr σ, in which each direction counts by its conductivity, so off-diagonal terms can put it outside the three entries shown. The second model's rate can turn the sign of S, which is that model's doing and no prediction. Where heat excites about as many carriers as the doping gives, electrons and holes cancel in S, which then hangs on the gap and on the ratio of their times.

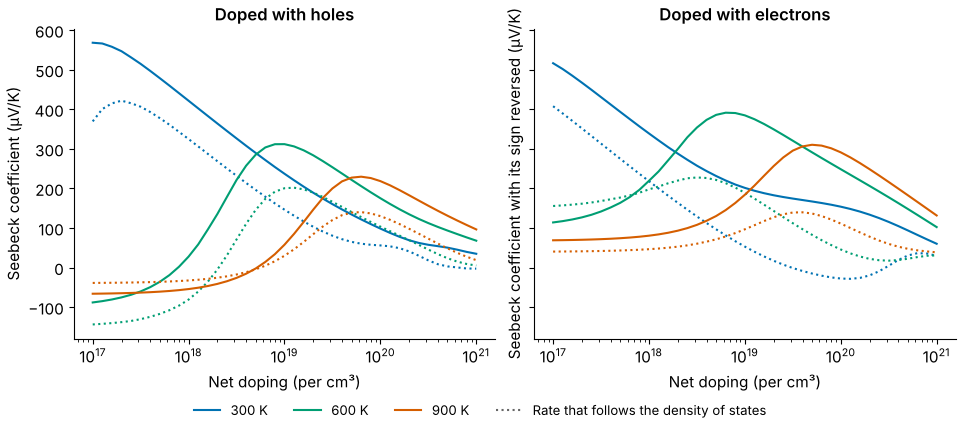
The Seebeck coefficient of ordering F2-1 of YbUCr2Se6 (F2) from its bands alone, for grains side by side. Solid lines give every carrier the same time between collisions, and dotted ones a rate of scattering in proportion to the density of states.

With holes, BoltzTraP2's sums give the following, with S in μV/K:

| T (K) | Net doping per cm³ | Fermi level into the band (eV) | S xx | S yy | S zz | Mean S | Mean S in the second model | σ/τ (S/(m s)) |
| --- | --- | --- | --- | --- | --- | --- | --- | --- |
| 300 | 10¹⁷ | −0.118 | +604 | +570 | +497 | +568 | +369 | 3.81×10¹⁵ |
| 300 | 3×10¹⁷ | −0.089 | +542 | +514 | +501 | +519 | +409 | 1.09×10¹⁶ |
| 300 | 10¹⁸ | −0.058 | +442 | +416 | +410 | +421 | +325 | 3.60×10¹⁶ |
| 300 | 3×10¹⁸ | −0.028 | +351 | +325 | +320 | +331 | +236 | 1.06×10¹⁷ |
| 300 | 10¹⁹ | +0.007 | +257 | +232 | +226 | +237 | +146 | 3.38×10¹⁷ |
| 300 | 3×10¹⁹ | +0.046 | +181 | +158 | +153 | +163 | +83 | 9.14×10¹⁷ |
| 300 | 10²⁰ | +0.103 | +109 | +92 | +104 | +98 | +56 | 2.52×10¹⁸ |
| 300 | 3×10²⁰ | +0.198 | +73 | +44 | +80 | +58 | +21 | 6.49×10¹⁸ |
| 300 | 10²¹ | +0.355 | +27 | +35 | +52 | +35 | −3 | 1.79×10¹⁹ |
| 600 | 10¹⁷ | −0.163 | −117 | +41 | −311 | −88 | −144 | 1.03×10¹⁷ |
| 600 | 3×10¹⁷ | −0.159 | −89 | +65 | −293 | −62 | −132 | 1.02×10¹⁷ |
| 600 | 10¹⁸ | −0.149 | +9 | +142 | −218 | +28 | −81 | 1.03×10¹⁷ |
| 600 | 3×10¹⁸ | −0.122 | +212 | +274 | +7 | +211 | +61 | 1.25×10¹⁷ |
| 600 | 10¹⁹ | −0.067 | +330 | +312 | +273 | +312 | +200 | 2.78×10¹⁷ |
| 600 | 3×10¹⁹ | −0.006 | +277 | +245 | +269 | +257 | +169 | 7.66×10¹⁷ |
| 600 | 10²⁰ | +0.075 | +192 | +160 | +202 | +175 | +103 | 2.34×10¹⁸ |
| 600 | 3×10²⁰ | +0.178 | +125 | +98 | +148 | +115 | +48 | 6.26×10¹⁸ |
| 600 | 10²¹ | +0.339 | +52 | +65 | +100 | +68 | +5 | 1.69×10¹⁹ |
| 900 | 10¹⁷ | −0.148 | −98 | +46 | −222 | −66 | −39 | 6.30×10¹⁷ |
| 900 | 3×10¹⁷ | −0.147 | −95 | +48 | −220 | −64 | −38 | 6.30×10¹⁷ |
| 900 | 10¹⁸ | −0.145 | −86 | +57 | −212 | −54 | −33 | 6.29×10¹⁷ |
| 900 | 3×10¹⁸ | −0.139 | −58 | +79 | −190 | −28 | −19 | 6.28×10¹⁷ |
| 900 | 10¹⁹ | −0.119 | +34 | +145 | −103 | +58 | +30 | 6.52×10¹⁷ |
| 900 | 3×10¹⁹ | −0.069 | +191 | +226 | +109 | +195 | +117 | 8.83×10¹⁷ |
| 900 | 10²⁰ | +0.027 | +225 | +208 | +240 | +218 | +130 | 2.16×10¹⁸ |
| 900 | 3×10²⁰ | +0.143 | +160 | +145 | +200 | +159 | +76 | 5.75×10¹⁸ |
| 900 | 10²¹ | +0.313 | +78 | +93 | +131 | +96 | +19 | 1.55×10¹⁹ |

With four different tenths of the k-points left out of the fit, the mean S at 300 K and 10¹⁹ holes per cm³ is +237.0, +237.9, +236.9 and +238.1.

With electrons, BoltzTraP2's sums give the following, with S in μV/K:

| T (K) | Net doping per cm³ | Fermi level into the band (eV) | S xx | S yy | S zz | Mean S | Mean S in the second model | σ/τ (S/(m s)) |
| --- | --- | --- | --- | --- | --- | --- | --- | --- |
| 300 | 10¹⁷ | −0.086 | −592 | −484 | −539 | −516 | −408 | 7.88×10¹⁵ |
| 300 | 3×10¹⁷ | −0.058 | −518 | −403 | −451 | −435 | −318 | 2.30×10¹⁶ |
| 300 | 10¹⁸ | −0.026 | −423 | −306 | −354 | −339 | −218 | 7.44×10¹⁶ |
| 300 | 3×10¹⁸ | +0.006 | −346 | −226 | −274 | −261 | −133 | 2.08×10¹⁷ |
| 300 | 10¹⁹ | +0.045 | −282 | −163 | −211 | −201 | −53 | 5.87×10¹⁷ |
| 300 | 3×10¹⁹ | +0.085 | −238 | −136 | −179 | −175 | −1 | 1.40×10¹⁸ |
| 300 | 10²⁰ | +0.132 | −186 | −123 | −156 | −154 | +28 | 3.60×10¹⁸ |
| 300 | 3×10²⁰ | +0.181 | −127 | −101 | −122 | −118 | −1 | 8.87×10¹⁸ |
| 300 | 10²¹ | +0.267 | −60 | −62 | −58 | −60 | −30 | 2.50×10¹⁹ |
| 600 | 10¹⁷ | −0.147 | −145 | +16 | −328 | −114 | −156 | 1.04×10¹⁷ |
| 600 | 3×10¹⁷ | −0.144 | −173 | −8 | −344 | −140 | −167 | 1.05×10¹⁷ |
| 600 | 10¹⁸ | −0.133 | −258 | −92 | −388 | −219 | −198 | 1.12×10¹⁷ |
| 600 | 3×10¹⁸ | −0.106 | −395 | −251 | −434 | −348 | −227 | 1.52×10¹⁷ |
| 600 | 10¹⁹ | −0.053 | −432 | −332 | −402 | −385 | −189 | 3.61×10¹⁷ |
| 600 | 3×10¹⁹ | +0.006 | −364 | −285 | −329 | −324 | −115 | 9.90×10¹⁷ |
| 600 | 10²⁰ | +0.075 | −274 | −221 | −250 | −248 | −46 | 2.98×10¹⁸ |
| 600 | 3×10²⁰ | +0.146 | −192 | −168 | −180 | −181 | −17 | 7.96×10¹⁸ |
| 600 | 10²¹ | +0.250 | −107 | −104 | −96 | −102 | −31 | 2.24×10¹⁹ |
| 900 | 10¹⁷ | −0.164 | −101 | +44 | −224 | −69 | −40 | 6.30×10¹⁷ |
| 900 | 3×10¹⁷ | −0.163 | −103 | +41 | −226 | −71 | −42 | 6.30×10¹⁷ |
| 900 | 10¹⁸ | −0.161 | −113 | +33 | −233 | −80 | −46 | 6.32×10¹⁷ |
| 900 | 3×10¹⁸ | −0.155 | −139 | +9 | −252 | −106 | −59 | 6.40×10¹⁷ |
| 900 | 10¹⁹ | −0.135 | −217 | −73 | −300 | −184 | −97 | 6.91×10¹⁷ |
| 900 | 3×10¹⁹ | −0.087 | −320 | −221 | −341 | −292 | −138 | 9.95×10¹⁷ |
| 900 | 10²⁰ | 0.000 | −309 | −267 | −295 | −291 | −111 | 2.52×10¹⁸ |
| 900 | 3×10²⁰ | +0.095 | −231 | −210 | −216 | −220 | −61 | 6.85×10¹⁸ |
| 900 | 10²¹ | +0.222 | −138 | −132 | −124 | −132 | −38 | 1.96×10¹⁹ |

With four different tenths of the k-points left out of the fit, the mean S at 300 K and 10¹⁹ electrons per cm³ is −203.3, −208.6, −200.4 and −198.8.

### Limits

The error bar on a Seebeck coefficient from the bands alone is its largest change when a tenth of the k-points is left out of the fit. That covers the sampling alone, and not the functional or the model. Two of the electrons' bands meet within 0.1 eV of the edge. The series rounds such a crossing, which can move the mass by more than its error bar. U − J is 3 eV on Cr d, as fixed by matching half of HSE06's gap in this compound; 9.2 eV on Yb f, as fixed by linear response in this compound; 4.1 eV on uranium f, as fixed by linear response in this compound. For F2-4: In the run that relaxed it, with no Hubbard term, the cell was a metal. The moments were started parallel, which needn't be the lowest order, with a net 36 μB, and the cell ended with 32.0. That state is kept at every temperature. That parts the two spins' edges by 90 meV for holes and 326 meV for electrons. For F2-1: In the run that relaxed it, with no Hubbard term, the cell was a metal. The moments were started parallel, which needn't be the lowest order, with a net 20 μB, and the cell ended with 16.0. That state is kept at every temperature. That parts the two spins' edges by 252 meV for holes and 341 meV for electrons. Once heat disorders the moments both spins would count alike, which can double a band's effective density of states and add up to (k/e) ln 2 to the size of its Seebeck coefficient. In F2-4 the size of Yb's spin moment ends at 1.00, 0.01, 0.01 and 1.00 μB, so that run describes Yb³⁺ on some sites and Yb²⁺ on the rest. The atoms weren't relaxed around this charge order, and no other was tried. In F2-1 the size of Yb's spin moment ends at 1.00 and 1.00 μB, so that run describes Yb³⁺ and U³⁺. So the orderings differ in valence too, and their means mix unlike states. In separate runs on ordering F2-2, HSE06 favours Yb²⁺ with U⁴⁺ and these Hubbard terms favour Yb³⁺ with U³⁺, so the valence is unsettled. An added carrier may change an ion's valence instead of entering a band. Spin–orbit coupling is left out, though it's strong in the open f shell of uranium. So the moments are of spin alone, and wherever f states carry the current these values may be off by far more than their error bars. Any open shell's filling is the one in which the run settled, and wasn't compared with others. No power factor is given. Moments that heat has disordered would scatter the carriers and change their bands, which this calculation leaves out. The bands are taken as rigid, and as they are at 0 K. Whether the crystal can be doped so far, or survives these temperatures, isn't decided here.
